# The melt: density, structure, diffusion and viscosity: Tl4Bi3Sb13, polymorph F2

Tl4Bi3Sb13 is treated as an alloy, with no charges.

Classical molecular dynamics of the melt in a learned interatomic potential, with diffusion from mean squared displacements and viscosity from the Green–Kubo relation. A melt has no memory of a polymorph, so this holds for the composition. The box holds 360 atoms for 82 ps, so the melt cannot part into two liquids or lose a gas as a real one might, and diffusion in so small a box is somewhat too slow. The nuclei are classical, and the potential has no explicit electrons.

A box of 360 atoms was melted at 1194 K and drawn out into a cube. Copies were run at 1.05, 1.2 and 1.35 times 680 K, a working value that was set from the runs on polymorph F2 and is not a melting point. Each settled for 12 ps and was measured for 20 ps at zero pressure, and then ran for 50 ps at its mean volume with a weak thermostat. The time step was 3 fs.

A run is left out if it swelled to over 2.5 times the volume of the crystal at rest, as when something boils off, or if its volume drifted steadily by over 6% from the first three tenths of the measured stretch to the last three. So is any run hotter than one that swelled.

| T (K) | Volume over the crystal's | Drift (%) | Kept |
| --- | --- | --- | --- |
| 710 | 1.04 ± 0.01 | -0.2 | yes |
| 820 | 1.06 ± 0.01 | 0.1 | yes |
| 920 | 1.07 ± 0.01 | 0.8 | yes |

## Density and heat capacity

The enthalpy is measured from the crystal at rest, whose volume is 30.55 Å³ per atom. Errors are from five blocks, and are doubled, since a melt's blocks are correlated. The density is 1.66054 × 151.367/V, where 151.367 is the mean atomic mass.

| T set (K) | T found (K) | Enthalpy (meV/atom) | V (Å³/atom) | Density (g/cm³) |
| --- | --- | --- | --- | --- |
| 710 | 714 | 308.2 ± 2.7 | 31.90 ± 0.07 | 7.879 ± 0.018 |
| 820 | 814 | 341.7 ± 4.0 | 32.30 ± 0.04 | 7.782 ± 0.010 |
| 920 | 924 | 375.7 ± 5.4 | 32.74 ± 0.17 | 7.677 ± 0.039 |

A melt that is still settling, or boiling, shows a drift. These are successive tenths of each measured stretch, as the enthalpy and V.

| Tenth | 710 K | 820 K | 920 K |
| --- | --- | --- | --- |
| 1 | 314.7, 32.00 | 338.6, 32.28 | 373.0, 32.69 |
| 2 | 311.0, 32.02 | 338.0, 32.23 | 374.3, 32.51 |
| 3 | 308.1, 31.88 | 343.2, 32.30 | 366.7, 32.51 |
| 4 | 308.3, 31.75 | 342.5, 32.28 | 367.3, 32.48 |
| 5 | 302.6, 31.82 | 346.2, 32.32 | 370.1, 32.85 |
| 6 | 306.9, 31.97 | 343.7, 32.37 | 379.4, 32.92 |
| 7 | 308.1, 31.89 | 341.0, 32.26 | 377.8, 32.96 |
| 8 | 308.7, 32.02 | 351.8, 32.43 | 383.0, 32.84 |
| 9 | 308.5, 31.77 | 334.2, 32.24 | 380.1, 32.75 |
| 10 | 305.0, 31.91 | 337.6, 32.25 | 384.9, 32.89 |

A straight line's slope is Σ (T − T̄) y / Σ (T − T̄)², with the temperatures found, and its error is from the points' errors or their scatter, whichever is larger. With y = ln V the expansion is 2.72/22067 = 123 ± 27 × 10⁻⁶/K, and with y the enthalpy the heat capacity is 7085/22067 = 0.3211 meV/K per atom, or 3.73 ± 0.34 k.

## Structure

g(r) is the density of one element's atoms at a distance r from another's, over their mean density. It was gathered in steps of 0.05 Å, and is printed in steps of 0.1 Å from the first that isn't empty.

At 710 K:

| r (Å) | Sb–Sb | Sb–Tl | Sb–Bi | Tl–Tl | Tl–Bi | Bi–Bi |
| --- | --- | --- | --- | --- | --- | --- |
| 2.55 | 0.01 | 0 | 0 | 0 | 0 | 0 |
| 2.65 | 0.14 | 0.01 | 0.01 | 0 | 0 | 0 |
| 2.75 | 0.88 | 0.06 | 0.12 | 0.04 | 0.01 | 0.01 |
| 2.85 | 2.17 | 0.34 | 0.61 | 0.21 | 0.14 | 0.11 |
| 2.95 | 2.82 | 0.93 | 1.49 | 0.59 | 0.58 | 0.44 |
| 3.05 | 2.58 | 1.57 | 2.21 | 1.31 | 1.27 | 1.11 |
| 3.15 | 2.07 | 2.07 | 2.38 | 1.94 | 1.99 | 1.86 |
| 3.25 | 1.61 | 2.22 | 2.13 | 2.40 | 2.70 | 2.36 |
| 3.35 | 1.29 | 2.23 | 1.83 | 2.44 | 2.77 | 2.14 |
| 3.45 | 1.11 | 1.99 | 1.48 | 2.26 | 2.75 | 2.01 |
| 3.55 | 1.00 | 1.79 | 1.33 | 2.11 | 2.45 | 1.56 |
| 3.65 | 0.97 | 1.56 | 1.25 | 1.92 | 2.16 | 1.36 |
| 3.75 | 0.98 | 1.36 | 1.15 | 1.70 | 1.80 | 1.29 |
| 3.85 | 1.01 | 1.24 | 1.07 | 1.53 | 1.56 | 1.09 |
| 3.95 | 1.04 | 1.08 | 1.05 | 1.29 | 1.42 | 1.06 |
| 4.05 | 1.06 | 1.00 | 1.05 | 1.07 | 1.25 | 0.98 |
| 4.15 | 1.13 | 0.95 | 1.03 | 1.09 | 1.15 | 0.87 |
| 4.25 | 1.11 | 0.85 | 1.03 | 1.02 | 0.94 | 0.75 |
| 4.35 | 1.11 | 0.82 | 1.02 | 0.84 | 0.96 | 0.82 |
| 4.45 | 1.08 | 0.77 | 0.98 | 0.75 | 0.82 | 0.73 |
| 4.55 | 1.01 | 0.75 | 0.94 | 0.75 | 0.81 | 0.84 |
| 4.65 | 0.96 | 0.73 | 0.89 | 0.67 | 0.76 | 0.76 |
| 4.75 | 0.93 | 0.74 | 0.88 | 0.64 | 0.74 | 0.68 |
| 4.85 | 0.86 | 0.74 | 0.85 | 0.68 | 0.72 | 0.80 |
| 4.95 | 0.81 | 0.70 | 0.80 | 0.63 | 0.73 | 0.76 |
| 5.05 | 0.76 | 0.72 | 0.78 | 0.64 | 0.71 | 0.69 |
| 5.15 | 0.74 | 0.74 | 0.77 | 0.65 | 0.70 | 0.66 |
| 5.25 | 0.70 | 0.77 | 0.76 | 0.68 | 0.73 | 0.71 |
| 5.35 | 0.72 | 0.81 | 0.76 | 0.76 | 0.74 | 0.78 |
| 5.45 | 0.73 | 0.84 | 0.77 | 0.73 | 0.80 | 0.72 |
| 5.55 | 0.76 | 0.90 | 0.78 | 0.76 | 0.82 | 0.80 |
| 5.65 | 0.81 | 0.94 | 0.82 | 0.88 | 0.88 | 0.79 |
| 5.75 | 0.86 | 1.02 | 0.88 | 0.94 | 0.98 | 0.87 |
| 5.85 | 0.94 | 1.07 | 0.95 | 1.05 | 0.99 | 0.88 |
| 5.95 | 1.05 | 1.12 | 1.05 | 1.09 | 1.08 | 1.01 |

At 820 K:

| r (Å) | Sb–Sb | Sb–Tl | Sb–Bi | Tl–Tl | Tl–Bi | Bi–Bi |
| --- | --- | --- | --- | --- | --- | --- |
| 2.55 | 0.01 | 0 | 0 | 0 | 0 | 0 |
| 2.65 | 0.21 | 0.01 | 0.02 | 0.01 | 0 | 0 |
| 2.75 | 0.98 | 0.11 | 0.17 | 0.05 | 0.03 | 0.02 |
| 2.85 | 2.04 | 0.45 | 0.72 | 0.30 | 0.20 | 0.16 |
| 2.95 | 2.61 | 1.05 | 1.60 | 0.69 | 0.58 | 0.78 |
| 3.05 | 2.49 | 1.72 | 2.15 | 1.34 | 1.15 | 1.53 |
| 3.15 | 2.06 | 2.11 | 2.28 | 1.87 | 1.75 | 2.26 |
| 3.25 | 1.60 | 2.30 | 2.07 | 2.14 | 2.12 | 2.54 |
| 3.35 | 1.30 | 2.19 | 1.80 | 2.36 | 2.21 | 2.42 |
| 3.45 | 1.15 | 2.03 | 1.58 | 2.20 | 2.24 | 1.96 |
| 3.55 | 1.05 | 1.83 | 1.39 | 1.98 | 2.11 | 1.96 |
| 3.65 | 0.99 | 1.62 | 1.22 | 1.67 | 1.86 | 1.59 |
| 3.75 | 0.95 | 1.42 | 1.14 | 1.52 | 1.62 | 1.32 |
| 3.85 | 0.95 | 1.29 | 1.08 | 1.42 | 1.44 | 1.25 |
| 3.95 | 1.00 | 1.14 | 1.04 | 1.15 | 1.28 | 1.11 |
| 4.05 | 1.04 | 1.06 | 0.99 | 1.02 | 1.13 | 1.15 |
| 4.15 | 1.04 | 1.01 | 1.00 | 0.95 | 1.04 | 1.06 |
| 4.25 | 1.04 | 0.89 | 1.00 | 0.85 | 0.96 | 1.02 |
| 4.35 | 1.01 | 0.86 | 0.98 | 0.78 | 0.88 | 0.81 |
| 4.45 | 1.01 | 0.85 | 0.96 | 0.77 | 0.83 | 0.89 |
| 4.55 | 0.99 | 0.81 | 0.93 | 0.65 | 0.80 | 0.94 |
| 4.65 | 0.96 | 0.78 | 0.90 | 0.68 | 0.75 | 0.88 |
| 4.75 | 0.90 | 0.77 | 0.87 | 0.65 | 0.76 | 0.93 |
| 4.85 | 0.87 | 0.76 | 0.84 | 0.62 | 0.74 | 0.79 |
| 4.95 | 0.82 | 0.77 | 0.82 | 0.61 | 0.71 | 0.77 |
| 5.05 | 0.79 | 0.76 | 0.81 | 0.64 | 0.72 | 0.77 |
| 5.15 | 0.77 | 0.79 | 0.77 | 0.64 | 0.74 | 0.75 |
| 5.25 | 0.76 | 0.80 | 0.77 | 0.67 | 0.75 | 0.83 |
| 5.35 | 0.78 | 0.82 | 0.76 | 0.73 | 0.78 | 0.84 |
| 5.45 | 0.76 | 0.87 | 0.78 | 0.70 | 0.79 | 0.82 |
| 5.55 | 0.80 | 0.92 | 0.84 | 0.82 | 0.83 | 0.82 |
| 5.65 | 0.84 | 0.98 | 0.83 | 0.79 | 0.87 | 0.86 |
| 5.75 | 0.90 | 1.01 | 0.88 | 0.95 | 0.95 | 0.86 |
| 5.85 | 0.96 | 1.09 | 0.95 | 0.98 | 1.04 | 0.91 |
| 5.95 | 1.03 | 1.13 | 1.03 | 1.03 | 1.03 | 1.10 |

At 920 K:

| r (Å) | Sb–Sb | Sb–Tl | Sb–Bi | Tl–Tl | Tl–Bi | Bi–Bi |
| --- | --- | --- | --- | --- | --- | --- |
| 2.55 | 0.02 | 0 | 0 | 0 | 0 | 0 |
| 2.65 | 0.28 | 0.03 | 0.03 | 0.02 | 0.01 | 0 |
| 2.75 | 1.03 | 0.17 | 0.23 | 0.12 | 0.04 | 0.01 |
| 2.85 | 2.04 | 0.57 | 0.85 | 0.40 | 0.23 | 0.25 |
| 2.95 | 2.54 | 1.11 | 1.62 | 0.87 | 0.64 | 0.74 |
| 3.05 | 2.37 | 1.66 | 2.16 | 1.46 | 1.35 | 1.44 |
| 3.15 | 2.00 | 2.06 | 2.30 | 2.00 | 1.80 | 1.89 |
| 3.25 | 1.65 | 2.14 | 2.08 | 2.29 | 2.06 | 2.24 |
| 3.35 | 1.37 | 2.04 | 1.83 | 2.20 | 2.28 | 2.16 |
| 3.45 | 1.17 | 1.90 | 1.54 | 2.14 | 2.16 | 1.86 |
| 3.55 | 1.06 | 1.70 | 1.35 | 2.06 | 1.98 | 1.61 |
| 3.65 | 1.01 | 1.54 | 1.24 | 1.76 | 1.74 | 1.51 |
| 3.75 | 1.00 | 1.37 | 1.16 | 1.69 | 1.61 | 1.18 |
| 3.85 | 1.00 | 1.23 | 1.11 | 1.48 | 1.36 | 1.10 |
| 3.95 | 1.00 | 1.13 | 1.08 | 1.26 | 1.30 | 1.08 |
| 4.05 | 1.01 | 1.02 | 1.00 | 1.11 | 1.13 | 1.03 |
| 4.15 | 1.02 | 0.98 | 0.97 | 1.02 | 1.01 | 1.02 |
| 4.25 | 1.01 | 0.90 | 1.04 | 0.99 | 0.94 | 0.89 |
| 4.35 | 1.00 | 0.86 | 0.97 | 0.84 | 0.89 | 0.89 |
| 4.45 | 0.98 | 0.84 | 0.95 | 0.84 | 0.85 | 0.86 |
| 4.55 | 0.97 | 0.83 | 0.95 | 0.75 | 0.75 | 0.84 |
| 4.65 | 0.95 | 0.78 | 0.93 | 0.74 | 0.75 | 0.86 |
| 4.75 | 0.88 | 0.78 | 0.91 | 0.75 | 0.73 | 0.79 |
| 4.85 | 0.86 | 0.75 | 0.88 | 0.74 | 0.70 | 0.86 |
| 4.95 | 0.84 | 0.78 | 0.86 | 0.70 | 0.75 | 0.73 |
| 5.05 | 0.81 | 0.79 | 0.82 | 0.71 | 0.76 | 0.75 |
| 5.15 | 0.77 | 0.79 | 0.83 | 0.76 | 0.74 | 0.74 |
| 5.25 | 0.78 | 0.80 | 0.79 | 0.76 | 0.76 | 0.77 |
| 5.35 | 0.77 | 0.83 | 0.83 | 0.78 | 0.80 | 0.70 |
| 5.45 | 0.79 | 0.86 | 0.83 | 0.83 | 0.78 | 0.74 |
| 5.55 | 0.83 | 0.91 | 0.84 | 0.89 | 0.86 | 0.87 |
| 5.65 | 0.87 | 0.95 | 0.89 | 0.89 | 0.89 | 0.82 |
| 5.75 | 0.91 | 1.00 | 0.94 | 0.97 | 0.95 | 0.93 |
| 5.85 | 0.98 | 1.07 | 1.00 | 0.98 | 1.01 | 0.90 |
| 5.95 | 1.05 | 1.10 | 1.02 | 1.03 | 1.06 | 0.96 |

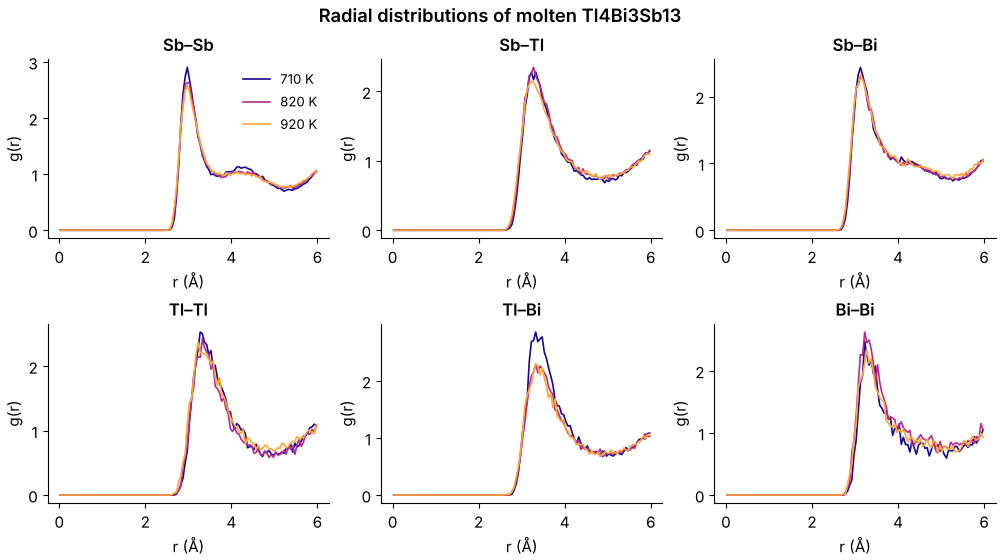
The radial distribution of each pair of elements in molten Tl4Bi3Sb13, at 710, 820 and 920 K.

The number of neighbours is the integral of 4πr²ρ g(r) out to the minimum after the first peak, on the finer steps. A peak under 0.8 doesn't count, and a pair is left out unless g(r), smoothed, then falls to under 1 and under 0.6 of the peak within the range gathered.

| T (K) | Pair | Peak (Å) | Height | Minimum (Å) | Of the second round the first | Of the first round the second |
| --- | --- | --- | --- | --- | --- | --- |
| 710 | Sb–Sb | 2.98 | 2.9 | 5.30 | 12.03 | 12.03 |
| 820 | Sb–Sb | 2.98 | 2.6 | 5.25 | 11.44 | 11.44 |
| 920 | Sb–Sb | 2.98 | 2.6 | 5.25 | 11.29 | 11.29 |
| 710 | Sb–Tl | 3.33 | 2.3 | 5.00 | 2.98 | 9.68 |
| 820 | Sb–Tl | 3.28 | 2.3 | 4.95 | 3.01 | 9.79 |
| 920 | Sb–Tl | 3.23 | 2.2 | 4.90 | 2.83 | 9.20 |
| 710 | Sb–Bi | 3.12 | 2.4 | 5.35 | 2.77 | 11.99 |
| 820 | Sb–Bi | 3.12 | 2.3 | 5.25 | 2.60 | 11.27 |
| 920 | Sb–Bi | 3.12 | 2.3 | 5.30 | 2.68 | 11.63 |
| 710 | Tl–Tl | 3.28 | 2.5 | 5.05 | 3.20 | 3.20 |
| 820 | Tl–Tl | 3.33 | 2.4 | 4.95 | 2.85 | 2.85 |
| 920 | Tl–Tl | 3.23 | 2.4 | 5.00 | 3.10 | 3.10 |
| 710 | Tl–Bi | 3.33 | 2.9 | 5.10 | 2.69 | 3.59 |
| 820 | Tl–Bi | 3.33 | 2.3 | 4.95 | 2.26 | 3.01 |
| 920 | Tl–Bi | 3.33 | 2.3 | 4.85 | 2.10 | 2.80 |
| 710 | Bi–Bi | 3.23 | 2.5 | 5.15 | 2.25 | 2.25 |
| 820 | Bi–Bi | 3.23 | 2.6 | 4.95 | 2.32 | 2.32 |
| 920 | Bi–Bi | 3.28 | 2.3 | 5.40 | 2.63 | 2.63 |

## Diffusion

The mean squared displacement of Sb, in Å²:

| Time (ps) | 710 K | 820 K | 920 K |
| --- | --- | --- | --- |
| 0.1 | 0.12 | 0.14 | 0.16 |
| 0.2 | 0.31 | 0.37 | 0.44 |
| 0.3 | 0.47 | 0.58 | 0.70 |
| 0.4 | 0.64 | 0.81 | 0.98 |
| 0.7 | 1.12 | 1.49 | 1.84 |
| 1.2 | 1.86 | 2.62 | 3.27 |
| 1.9 | 2.88 | 4.21 | 5.30 |
| 3.1 | 4.61 | 6.99 | 8.82 |
| 5.0 | 7.42 | 11.49 | 14.52 |
| 7.5 | 11.22 | 17.68 | 22.27 |
| 10.0 | 14.87 | 23.71 | 29.69 |
| 12.5 | 18.46 | 29.81 | 36.96 |
| 15.0 | 22.15 | 36.17 | 44.59 |
| 17.5 | 25.68 | 42.82 | 52.07 |
| 20.0 | 29.14 | 49.15 | 59.61 |

The mean squared displacement of Tl, in Å²:

| Time (ps) | 710 K | 820 K | 920 K |
| --- | --- | --- | --- |
| 0.1 | 0.08 | 0.09 | 0.10 |
| 0.2 | 0.25 | 0.30 | 0.35 |
| 0.3 | 0.45 | 0.53 | 0.63 |
| 0.4 | 0.64 | 0.76 | 0.91 |
| 0.7 | 1.15 | 1.41 | 1.73 |
| 1.2 | 1.89 | 2.46 | 3.07 |
| 1.9 | 2.89 | 3.92 | 5.02 |
| 3.1 | 4.58 | 6.43 | 8.45 |
| 5.0 | 7.24 | 10.53 | 13.84 |
| 7.5 | 10.95 | 16.31 | 21.32 |
| 10.0 | 14.75 | 21.84 | 28.40 |
| 12.5 | 18.41 | 27.41 | 35.54 |
| 15.0 | 22.49 | 33.14 | 42.90 |
| 17.5 | 26.25 | 38.54 | 49.20 |
| 20.0 | 30.14 | 44.01 | 55.81 |

The mean squared displacement of Bi, in Å²:

| Time (ps) | 710 K | 820 K | 920 K |
| --- | --- | --- | --- |
| 0.1 | 0.07 | 0.09 | 0.10 |
| 0.2 | 0.24 | 0.28 | 0.33 |
| 0.3 | 0.42 | 0.50 | 0.59 |
| 0.4 | 0.60 | 0.71 | 0.85 |
| 0.7 | 1.10 | 1.36 | 1.68 |
| 1.2 | 1.88 | 2.44 | 3.11 |
| 1.9 | 2.91 | 3.97 | 5.15 |
| 3.1 | 4.63 | 6.68 | 8.68 |
| 5.0 | 7.37 | 11.02 | 14.26 |
| 7.5 | 11.34 | 17.10 | 22.05 |
| 10.0 | 15.19 | 23.08 | 29.68 |
| 12.5 | 18.87 | 29.15 | 37.22 |
| 15.0 | 22.51 | 36.02 | 45.15 |
| 17.5 | 26.49 | 42.25 | 51.56 |
| 20.0 | 30.14 | 48.07 | 58.43 |

D is a sixth of the slope between a tenth and four tenths of the run, with an error from resampling the atoms. The table has it in 10⁻⁵ cm²/s, which is a tenth of an Å²/ps.

| Element | 710 K | 820 K | 920 K |
| --- | --- | --- | --- |
| Sb | 2.41 ± 0.11 | 4.17 ± 0.16 | 4.98 ± 0.21 |
| Tl | 2.54 ± 0.19 | 3.71 ± 0.24 | 4.66 ± 0.35 |
| Bi | 2.52 ± 0.24 | 4.14 ± 0.28 | 4.92 ± 0.32 |

## Viscosity

The viscosity is V/kT times the integral of a shear stress's correlation with itself. Five independent shear stresses were followed, each in two halves of the run, and the error is the standard error of those ten. The table has the integral in mPa s against its upper limit.

| Limit (ps) | 710 K | 820 K | 920 K |
| --- | --- | --- | --- |
| 0.2 | 1.12 ± 0.06 | 1.02 ± 0.03 | 0.94 ± 0.05 |
| 0.4 | 1.39 ± 0.09 | 1.18 ± 0.07 | 1.11 ± 0.08 |
| 0.6 | 1.52 ± 0.12 | 1.21 ± 0.11 | 1.14 ± 0.09 |
| 0.8 | 1.62 ± 0.15 | 1.26 ± 0.16 | 1.24 ± 0.10 |
| 1.0 | 1.66 ± 0.19 | 1.28 ± 0.20 | 1.25 ± 0.09 |
| 1.2 | 1.69 ± 0.22 | 1.29 ± 0.24 | 1.24 ± 0.09 |
| 1.4 | 1.71 ± 0.23 | 1.29 ± 0.27 | 1.34 ± 0.09 |
| 1.6 | 1.71 ± 0.25 | 1.29 ± 0.30 | 1.35 ± 0.10 |
| 1.8 | 1.73 ± 0.25 | 1.28 ± 0.32 | 1.32 ± 0.15 |
| 2.0 | 1.74 ± 0.26 | 1.29 ± 0.37 | 1.24 ± 0.17 |
| 2.2 | 1.77 ± 0.31 | 1.37 ± 0.42 | 1.17 ± 0.19 |
| 2.4 | 1.79 ± 0.30 | 1.46 ± 0.43 | 1.05 ± 0.19 |
| 2.6 | 1.75 ± 0.30 | 1.57 ± 0.45 | 1.04 ± 0.20 |
| 2.8 | 1.78 ± 0.28 | 1.60 ± 0.49 | 1.09 ± 0.22 |
| 3.0 | 1.77 ± 0.27 | 1.66 ± 0.51 | 1.12 ± 0.26 |
| 3.2 | 1.71 ± 0.29 | 1.60 ± 0.54 | 1.16 ± 0.29 |
| 3.4 | 1.54 ± 0.29 | 1.63 ± 0.55 | 1.22 ± 0.31 |
| 3.6 | 1.44 ± 0.28 | 1.58 ± 0.59 | 1.32 ± 0.31 |
| 3.8 | 1.48 ± 0.29 | 1.57 ± 0.60 | 1.37 ± 0.30 |
| 4.0 | 1.47 ± 0.32 | 1.63 ± 0.61 | 1.44 ± 0.30 |

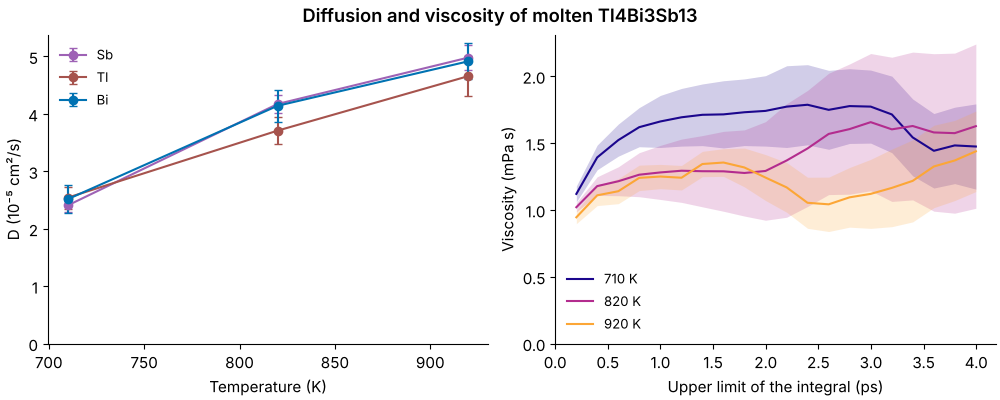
Each element's diffusion coefficient in molten Tl4Bi3Sb13 against temperature (left), and the Green–Kubo integral of its shear stress with its standard error (right). Its noise grows with the limit, so a viscosity is read from the first stretch that rises by under 15%, if there is one, and leaves out any later drift.

Noise grows with the limit, so the value taken is the mean over the first stretch, from 0.6, 1, 1.4 or 2 ps to twice that, in which the integral rises by under 15%. Half that stretch's change is added to its error in quadrature. Failing such a stretch the last is used, and gives only a lower limit if the rise is larger than the error. At 710 K it is 1.62 ± 0.19 mPa s, from 0.6 to 1.2 ps. At 820 K it is 1.26 ± 0.18 mPa s, from 0.6 to 1.2 ps. At 920 K it is 1.22 ± 0.11 mPa s, from 0.6 to 1.2 ps.
